# The statistical mechanics of Si3Ge3C10Se2S2N20F20

The nominal charges in Si3Ge3C10Se2S2N20F20 are Si +4, Ge +4, C +4, Se +4, S +4, N -3 and F -1. This works out the orderings within each of its polymorphs, which polymorph is lowest at each temperature, and whether it would split into other compounds. These energies come from a learned interatomic potential, not from DFT, and are for static structures at zero pressure. Heights are in meV per atom above the lowest state that the search found. A structure is given by its space group, its conventional cell in Å and degrees, and one atom of each site, with its Wyckoff position and fractional coordinates. Wave vectors and meshes refer to the primitive cell that was calculated, which isn't always the one printed. An atom's neighbours are those within 1.2 times the distance of its nearest, with each distance scaled by the two atoms' covalent radii, and any within the sum of those radii.

## Exchanges

The energy in eV to exchange two atoms and relax, from the cheapest to the dearest exchange tried:
In S1, in a cell of 60 atoms: C with Si, 4.68 to 8.73; C with S, 0.77 to 6.59; C with Ge, 1.53 to 5.38; C with Se, 1.45 to 6.75; N with F, 5.39 to 10.44; Si with S, 10.65 to 12.49; Si with Ge, 0.50 to 2.10; Si with Se, 9.83 to 10.89; S with Ge, 4.51 to 7.12; S with Se, 0.13 to 0.24; Ge with Se, 3.83 to 5.61.
In S4, in a cell of 60 atoms: C with Si, 4.14 to 9.24; C with S, 0.93 to 5.11; C with Ge, 1.56 to 5.47; C with Se, 1.44 to 6.02; N with F, 4.37 to 10.47; Si with S, 10.60 to 12.46; Si with Ge, 0.52 to 2.08; Si with Se, 9.70 to 10.72; S with Ge, 4.46 to 7.21; S with Se, 0.17 to 0.23; Ge with Se, 4.05 to 5.49.
In S6, in a cell of 60 atoms: C with Si, 6.78 to 8.69; C with S, 1.05 to 5.85; C with Ge, 2.67 to 5.29; C with Se, 2.00 to 6.19; N with F, 4.24 to 10.44; Si with S, 10.61 to 12.56; Si with Ge, 0.52 to 2.11; Si with Se, 9.64 to 10.65; S with Ge, 5.87 to 7.21; S with Se, 0.17 to 0.23; Ge with Se, 4.48 to 5.50.
In S7, in a cell of 60 atoms: C with Si, 6.75 to 9.23; C with S, 2.06 to 7.13; C with Ge, 1.57 to 4.98; C with Se, 1.43 to 6.34; N with F, 8.61 to 10.46; Si with S, 10.60 to 12.47; Si with Ge, 0.52 to 2.10; Si with Se, 9.66 to 10.93; S with Ge, 5.87 to 7.19; S with Se, 0.16 to 0.24; Ge with Se, 3.84 to 5.58.
In S9, in a cell of 60 atoms: C with Si, 4.64 to 8.77; C with S, 3.98 to 6.03; C with Ge, 3.26 to 5.42; C with Se, 1.84 to 6.64; N with F, 5.45 to 10.43; Si with S, 10.66 to 12.46; Si with Ge, 0.49 to 2.09; Si with Se, 10.17 to 10.89; S with Ge, 5.88 to 7.14; S with Se, 0.16 to 0.23; Ge with Se, 3.67 to 5.61.
In S10, in a cell of 60 atoms: C with Si, 4.62 to 9.13; C with S, 3.79 to 7.00; C with Ge, 1.76 to 5.09; C with Se, 1.83 to 6.09; N with F, 4.52 to 10.45; Si with S, 10.65 to 12.40; Si with Ge, 0.49 to 2.08; Si with Se, 10.16 to 10.85; S with Ge, 5.88 to 7.16; S with Se, 0.16 to 0.23; Ge with Se, 3.66 to 5.62.
In S11, in a cell of 60 atoms: C with Si, 4.15 to 8.78; C with S, 3.08 to 6.18; C with Ge, 0.23 to 5.31; C with Se, 1.39 to 5.93; N with F, 8.51 to 10.49; Si with S, 10.61 to 12.53; Si with Ge, 0.67 to 2.09; Si with Se, 10.23 to 11.01; S with Ge, 5.12 to 7.17; S with Se, 0.16 to 0.24; Ge with Se, 4.45 to 5.59.
In S12, in a cell of 60 atoms: C with Si, 4.64 to 9.19; C with S, 2.78 to 5.55; C with Ge, 3.61 to 5.13; C with Se, 1.88 to 6.09; N with F, 4.58 to 10.49; Si with S, 10.61 to 12.39; Si with Ge, 0.49 to 2.10; Si with Se, 9.76 to 10.84; S with Ge, 5.02 to 7.21; S with Se, 0.15 to 0.24; Ge with Se, 4.46 to 5.59.
In S13, in a cell of 60 atoms: C with Si, 4.62 to 9.16; C with S, 2.30 to 6.63; C with Ge, 1.77 to 5.44; C with Se, 2.00 to 5.83; N with F, 5.42 to 10.43; Si with S, 10.61 to 12.47; Si with Ge, 0.48 to 2.10; Si with Se, 9.73 to 10.84; S with Ge, 5.38 to 7.20; S with Se, 0.16 to 0.23; Ge with Se, 4.47 to 5.59.
In S14, in a cell of 60 atoms: C with Si, 4.15 to 8.67; C with S, 1.94 to 5.58; C with Ge, 2.68 to 5.31; C with Se, 2.91 to 7.01; N with F, 4.51 to 10.44; Si with S, 10.61 to 12.51; Si with Ge, 0.49 to 2.09; Si with Se, 9.89 to 10.86; S with Ge, 5.02 to 7.18; S with Se, 0.15 to 0.24; Ge with Se, 3.65 to 5.59.
In S15, in a cell of 60 atoms: C with Si, 4.62 to 8.70; C with S, 2.45 to 5.39; C with Ge, 2.67 to 5.42; C with Se, 1.17 to 5.89; N with F, 5.29 to 10.42; Si with S, 10.66 to 12.51; Si with Ge, 0.67 to 2.09; Si with Se, 10.16 to 10.74; S with Ge, 5.83 to 7.16; S with Se, 0.14 to 0.24; Ge with Se, 3.66 to 5.60.
In S18, in a cell of 60 atoms: C with Si, 4.66 to 9.21; C with S, 2.65 to 6.29; C with Ge, 1.67 to 5.49; C with Se, 1.73 to 5.87; N with F, 4.92 to 10.47; Si with S, 10.37 to 11.32; Si with Ge, 0.55 to 1.99; Si with Se, 9.20 to 10.44; S with Ge, 5.10 to 6.81; S with Se, -0.15 to 0.20; Ge with Se, 3.93 to 5.52.
In S5315, in a cell of 60 atoms: C with Si, -2.22 to 4.28; C with S, -1.48 to 0.47; C with Ge, -0.09 to 4.55; C with Se, -2.16 to 2.74; N with F, -0.31 to 4.11; Si with S, -1.22 to 3.93; Si with Ge, -0.92 to 1.27; Si with Se, -0.31 to 3.60; S with Ge, -0.54 to 2.28; S with Se, 0.07 to 0.30; Ge with Se, -0.24 to 2.30.

## Framework F1

Framework F1 was taken from state S1. In its cell of 60 atoms, C, Si, S, Ge and Se share sites, which gives 4655851200 arrangements. With the shared sites taken as alike it has space group P1, and 1 symmetry operations map the cell on itself. 1311 distinct ones were relaxed. A lattice cluster expansion proposed most of them, by importance sampling, but every energy is the potential's own. In 1073 the atoms left the framework as they relaxed. Most random orderings don't keep this framework.

At 300 K, kT = 0.02585 eV. For F1, the 10 largest terms g exp(−ΔE/kT), with ΔE in eV for the cell of 60 atoms above its lowest ordering, and g the number of arrangements that an ordering stands for:
1 × exp(−0.0000/0.02585) = 1
1 × exp(−0.1274/0.02585) = 0.007229
1 × exp(−0.1720/0.02585) = 0.001289
1 × exp(−0.1872/0.02585) = 0.0007164
1 × exp(−0.2389/0.02585) = 9.69e-05
1 × exp(−0.3574/0.02585) = 9.922e-07
1 × exp(−0.4966/0.02585) = 4.552e-09
1 × exp(−0.6323/0.02585) = 2.389e-11
1 × exp(−0.6706/0.02585) = 5.434e-12
1.493 × exp(−0.6845/0.02585) = 4.734e-12
The other 1301 orderings add 6.51e-13.
Z = 1.009, so F = −kT ln Z = -0.0002 eV for the cell, or 0.00 meV/atom. The mean ΔE is 0.0013 eV, so S = ln Z + ⟨ΔE⟩/kT = 0.009 + 0.050 = 0.059 k for the cell, against ln 4655851200 = 22.261 k for a random arrangement.

At 900 K, kT = 0.07756 eV. For F1, the 10 largest terms g exp(−ΔE/kT), with ΔE in eV for the cell of 60 atoms above its lowest ordering, and g the number of arrangements that an ordering stands for:
1 × exp(−0.0000/0.07756) = 1
1 × exp(−0.1274/0.07756) = 0.1934
1 × exp(−0.1720/0.07756) = 0.1088
1 × exp(−0.1872/0.07756) = 0.08948
1 × exp(−0.2389/0.07756) = 0.04593
1 × exp(−0.3574/0.07756) = 0.009974
1 × exp(−0.4966/0.07756) = 0.001657
1 × exp(−0.6323/0.07756) = 0.000288
1.493 × exp(−0.6845/0.07756) = 0.0002193
1 × exp(−0.6706/0.07756) = 0.0001758
The other 1301 orderings add 0.0002494.
Z = 1.45, so F = −kT ln Z = -0.0288 eV for the cell, or -0.48 meV/atom. The mean ΔE is 0.0525 eV, so S = ln Z + ⟨ΔE⟩/kT = 0.372 + 0.677 = 1.049 k for the cell, against ln 4655851200 = 22.261 k for a random arrangement.

For F1 against temperature: the mean energy and the free energy of the arrangements (meV/atom above the lowest state, without vibrations), their entropy and heat capacity (k per atom), the lowest ordering's share, and the Warren–Cowley parameters of nearest shared sites (C-Si, C-S, C-Ge, C-Se, Si-S, Si-Ge, Si-Se, S-Ge, S-Se, Ge-Se), which are negative where unlike neighbours are commoner than by chance. Where the atoms' sizes differ much, that shell can miss the longer bonds, and since the parameters are normalised by the overall composition they can then pass their usual bounds. An ordering's symmetry copies count as arrangements here. A random arrangement's entropy is 0.371 k per atom.
100 K: E 0.0, F 0.0, S 0.000, C 0.000, lowest 100%, α 1.00 1.00 1.00 1.00 1.00 1.00 1.00 1.00 1.00 1.00
200 K: E 0.0, F 0.0, S 0.000, C 0.001, lowest 100%, α 1.00 1.00 1.00 1.00 1.00 1.00 1.00 1.00 1.00 1.00
300 K: E 0.0, F 0.0, S 0.001, C 0.005, lowest 99%, α 1.00 1.00 1.00 1.00 1.00 1.00 1.00 1.00 1.00 1.00
450 K: E +0.1, F 0.0, S 0.005, C 0.014, lowest 94%, α 1.00 1.00 1.00 1.00 1.00 1.00 1.00 1.00 1.00 1.00
600 K: E +0.4, F -0.1, S 0.009, C 0.019, lowest 86%, α 1.00 1.00 1.00 1.00 1.00 1.00 1.00 1.00 1.00 1.00
750 K: E +0.6, F -0.3, S 0.014, C 0.020, lowest 77%, α 1.00 1.00 1.00 1.00 1.00 1.00 1.00 1.00 1.00 1.00
900 K: E +0.9, F -0.5, S 0.017, C 0.020, lowest 69%, α 1.00 1.00 1.00 1.00 1.00 1.00 1.00 1.00 1.00 1.00
1050 K: E +1.1, F -0.7, S 0.020, C 0.019, lowest 62%, α 1.00 1.00 1.00 1.00 1.00 1.00 1.00 1.00 1.00 1.00
1200 K: E +1.4, F -1.0, S 0.023, C 0.018, lowest 56%, α 1.00 1.00 1.00 1.00 1.00 1.00 1.00 1.00 1.00 1.00
1500 K: E +1.8, F -1.7, S 0.027, C 0.019, lowest 46%, α 1.00 1.00 1.00 1.00 1.00 1.00 1.00 1.00 1.00 1.00
1800 K: E +2.4, F -2.4, S 0.031, C 0.022, lowest 40%, α 1.00 0.99 1.00 1.00 1.00 1.00 1.00 1.00 1.00 1.00; 1.2% rests on samples worth 2 independent ones

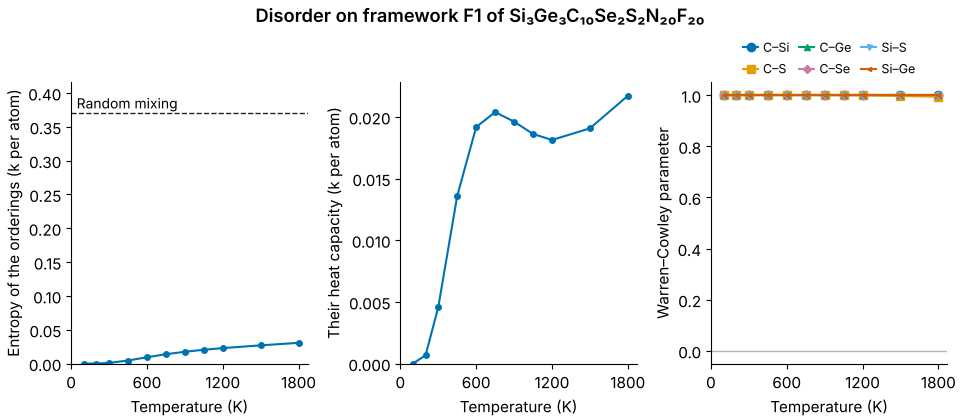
The orderings of framework F1 in equilibrium, without vibrations. Their entropy is 0.001 k per atom at 300 K and 0.017 at 900 K, against 0.371 for random mixing. A negative Warren–Cowley parameter means that unlike neighbours are commoner than by chance (the 6 largest of 10 pairs are shown).

The lowest ordering of F1:
P1; a 6.496, b 7.912, c 21.588, α 81.2, β 84.3, γ 75.3
Si 0.251 0.710 0.904
Si 0.555 0.844 0.442
Si 0.572 0.797 0.068
Ge 0.834 0.530 0.793
Ge 0.265 0.365 0.179
Ge 0.163 0.890 0.625
C 0.162 0.328 0.314
C 0.087 0.364 0.254
C 0.559 0.331 0.326
C 0.865 0.378 0.255
C 0.194 0.534 0.703
C 0.010 0.633 0.727
C 0.774 0.340 0.315
C 0.265 0.347 0.727
C 0.373 0.323 0.326
C 0.749 0.529 0.155
Se 0.890 0.874 0.702
Se 0.380 0.610 0.637
S 0.144 0.236 0.781
S 0.961 0.300 0.370
N 0.178 0.632 0.478
N 0.741 0.623 0.106
N 0.594 0.883 0.287
N 0.925 0.964 0.134
N 0.588 0.307 0.517
N 0.718 0.279 0.005
N 0.026 0.595 0.478
N 0.621 0.319 0.048
N 0.886 0.285 0.628
N 0.212 0.274 0.963
N 0.525 0.206 0.501
N 0.238 0.150 0.995
N 0.103 0.902 0.309
N 0.989 0.025 0.168
N 0.904 0.420 0.613
N 0.636 0.109 0.874
N 0.644 0.807 0.248
N 0.797 0.021 0.870
N 0.107 0.762 0.322
N 0.749 0.423 0.202
F 0.069 0.694 0.955
F 0.300 0.046 0.630
F 0.419 0.732 0.031
F 0.596 0.669 0.413
F 0.072 0.961 0.551
F 0.303 0.892 0.900
F 0.325 0.564 0.157
F 0.339 0.967 0.421
F 0.887 0.469 0.869
F 0.635 0.720 0.801
F 0.490 0.202 0.186
F 0.549 0.802 0.515
F 0.451 0.559 0.918
F 0.677 0.410 0.769
F 0.438 0.921 0.114
F 0.151 0.334 0.116
F 0.175 0.695 0.839
F 0.446 0.268 0.699
F 0.700 0.904 0.019
F 0.739 0.935 0.419
Si has 4 N/F at 1.55–1.68 Å; Ge has 2 or 3 F at 1.69–1.74 Å; C has 0 to 2 N/F at 1.21–1.37 Å; C–S contacts of 1.62–1.73 Å; C–C contacts of 1.22–1.46 Å; C–Se contacts of 1.88–1.91 Å; N–N contacts of 1.10 Å; Se–C contacts of 1.88–1.91 Å.
Volume 17.64 Å³/atom. Energy 0.0 meV/atom.

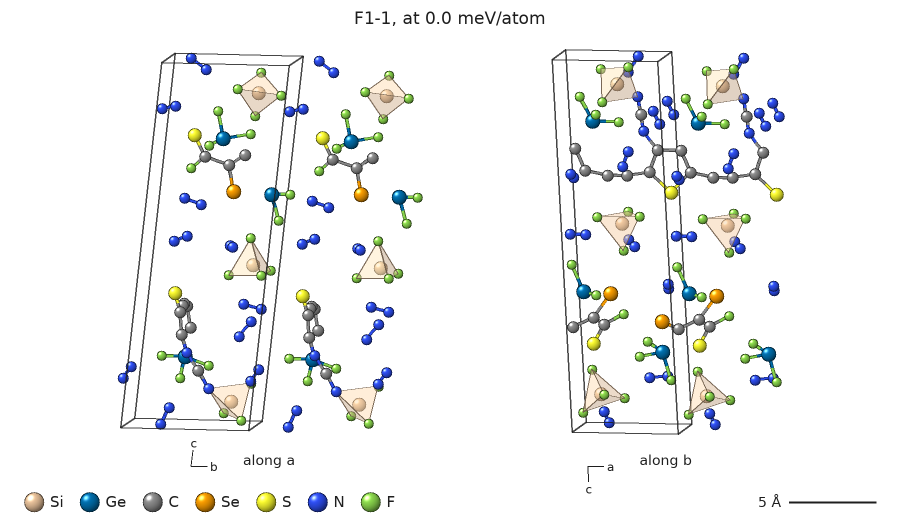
F1-1, at 0.0 meV/atom, seen along a (left) and along b (right), with its conventional cell outlined. Polyhedra are drawn round Si.

The special quasirandom structure of F1, relaxed:
P1; a 6.981, b 7.115, c 23.943, α 86.5, β 86.9, γ 65.4
Si 0.537 0.100 0.707
Si 0.861 0.256 0.910
Si 0.944 0.607 0.327
Ge 0.894 0.688 0.232
Ge 0.024 0.261 0.655
Ge 0.896 0.669 0.720
C 0.498 0.697 0.361
C 0.132 0.686 0.356
C 0.802 0.960 0.714
C 0.678 0.689 0.358
C 0.371 0.496 0.764
C 0.142 0.416 0.703
C 0.334 0.358 0.725
C 0.625 0.648 0.134
C 0.303 0.695 0.360
C 0.190 0.518 0.144
Se 0.706 0.495 0.207
Se 0.951 0.110 0.741
S 0.015 0.186 0.467
S 0.355 0.240 0.074
N 0.348 0.377 0.491
N 0.226 0.478 0.094
N 0.196 0.987 0.246
N 0.984 0.099 0.095
N 0.678 0.802 0.527
N 0.281 0.769 0.970
N 0.494 0.399 0.482
N 0.350 0.801 0.006
N 0.250 0.740 0.610
N 0.856 0.657 0.966
N 0.840 0.697 0.538
N 0.823 0.790 0.992
N 0.535 0.197 0.338
N 0.954 0.012 0.132
N 0.398 0.607 0.600
N 0.482 0.927 0.869
N 0.270 0.095 0.250
N 0.432 0.967 0.825
N 0.679 0.209 0.321
N 0.151 0.576 0.191
F 0.920 0.196 0.972
F 0.753 0.612 0.668
F 0.565 0.240 0.048
F 0.061 0.302 0.407
F 0.414 0.003 0.673
F 0.846 0.069 0.883
F 0.648 0.517 0.095
F 0.244 0.024 0.460
F 0.190 0.617 0.791
F 0.505 0.388 0.803
F 0.426 0.785 0.135
F 0.983 0.045 0.519
F 0.644 0.443 0.906
F 0.442 0.624 0.737
F 0.485 0.175 0.138
F 0.745 0.749 0.119
F 0.036 0.304 0.878
F 0.794 0.604 0.781
F 0.255 0.314 0.012
F 0.901 0.096 0.430
Si has 1 to 4 N/F at 1.55–3.47 Å (uncounted ones from 3.07); Ge has 1 or 2 N/F at 1.72–2.61 Å (uncounted ones from 2.63); C has 0 to 3 N/F at 1.19–1.35 Å; S has 4 N/F at 1.54–1.75 Å; C–C contacts of 1.23–1.51 Å; C–Se contacts of 1.93–1.97 Å; Si–C contacts of 1.71 Å; N–N contacts of 1.10 Å; Se–C contacts of 1.93–1.97 Å.
Volume 17.98 Å³/atom. Energy +417.8 meV/atom.

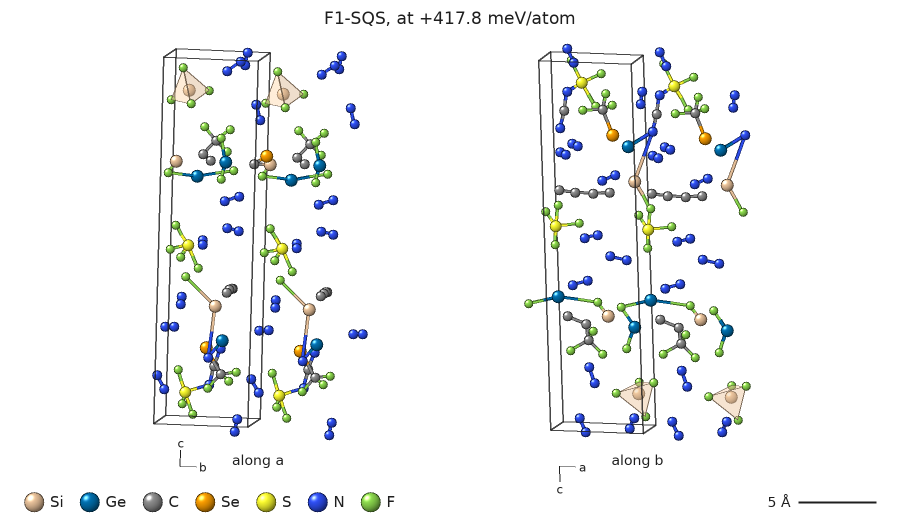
F1-SQS, at +417.8 meV/atom, seen along a (left) and along b (right), with its conventional cell outlined. Polyhedra are drawn round Si where four to nine neighbours enclose it.

## Competing phases

118 phases of these elements were relaxed in the same potential. They are known or predicted structures, some with an element swapped. The lowest mixture of them with the composition Si3Ge3C10Se2S2N20F20, by shares of the atoms, with formation energies in eV per atom:
0.1667 of GeF4 (I-43m), -2.5326
0.2500 of SiF4 (I-43m), -3.3984
0.0500 of GeS2 (I41/acd), -0.4414
0.0333 of Se (P3221), 0.0000
0.1667 of C (P63/mmc), 0.0000
0.3333 of N2 (Pa-3), 0.0000
The mixture's formation energy is -1.2938 and that of the lowest state of Si3Ge3C10Se2S2N20F20 is -1.1052 eV per atom, so the crystal lies 188.5 meV/atom above the mixture at 0 K, without zero-point energy. At 0 K in this potential, Si3Ge3C10Se2S2N20F20 is unstable against decomposition into GeF4, SiF4, GeS2, Se, C and N2. A competing phase that the list lacks would raise that height.

Other phases, with the space group that each started in, its formation energy in eV per atom and its height in meV per atom above that mixture's plane, which isn't unique, as the mixture has fewer phases than elements:
GeSe2 (I-42d) -0.326, 0
N2 (P42/mnm) 0.000, 0
C (R-3m) 0.000, 0
N2 (R-3c) 0.002, +2
C (Fmmm) 0.002, +2
Ge4Se9 (Pca21) -0.299, +3
GeS2 (Fdd2) -0.438, +4
GeS2 (P1) -0.438, +4
GeSe2 (P21/c) -0.321, +5
GeS2 (P21/c) -0.436, +6
GeSe2 (Fdd2) -0.319, +7
Se (P21/c) 0.020, +20
C3N (Cmmm) 0.023, +23
GeF4 (Cmce) -2.508, +25
Ge3F8 (P21/c) -2.360, +31
Ge2SeS3 (Cm) -0.375, +37
Ge2Se3S (Cm) -0.318, +38
GeF4 (I4/mmm) -2.491, +42
GeF3 (P-1) -2.391, +45
GeF3 (Fm-3m) -2.380, +55
Ge5F12 (P21/c) -2.286, +64
GeF3 (P42/mcm) -2.363, +73
Ge2S5 (P-1) -0.324, +79
Ge7F16 (Cc) -2.249, +81
Se2S (C2) 0.032, +89
SeS (P1) 0.038, +124
GeF2 (P212121) -2.139, +134
GeF2 (P41212) -2.139, +135
GeF2 (Pnma) -2.135, +138
SeS2 (P1) 0.039, +154
SeS7 (P1) 0.018, +169
S (Fddd) 0.000, +172
S (P2/c) 0.002, +174
S (P21) 0.003, +175
S (P212121) 0.007, +179
CS14 (R-3m) 0.056, +217
GeSe (R-3m) -0.252, +238
GeSe (Pnma) -0.249, +240
Ge2SeS (Pmc21) -0.272, +261
GeS (Pnma) -0.309, +267
GeSe (R3m) -0.219, +270
Ge3N4 (P63/m) -0.145, +275
Ge3N4 (P31c) -0.143, +277
GeSe (Fm-3m) -0.203, +287
Ge3N4 (I-43d) -0.095, +324
GeSe2F12 (Pnnm) -2.031, +371
CF4 (C2/c) -1.964, +372
GeS2F12 (Pnnm) -2.002, +423
SeF (P1) -1.025, +436
SiGeS4 (I-4) -0.611, +552
SiNF (Pmn21) -2.127, +616
SeF4 (P212121) -1.703, +634
SeF4 (P212121) -1.702, +635
SiGe2S4 (P21/c) -0.465, +671
SF6 (C2/m) -1.846, +682
SF6 (P-1) -1.846, +682
SF6 (P-3m1) -1.846, +683
SF6 (Im-3m) -1.840, +688
SiGe2Se4 (P21/c) -0.341, +697
SF4 (P212121) -1.660, +712
SF4 (P212121) -1.659, +712
SiGeS3 (P21/c) -0.573, +788
SeF6 (Pnma) -1.689, +815
SeF6 (R-3) -1.688, +816
SeF6 (C2/m) -1.688, +816
Si2CN4 (Aea2) -0.662, +855
Ge (Fd-3m) 0.000, +979
Ge (P63/mmc) 0.008, +987
Ge (P63/mmc) 0.018, +997
Si3N4 (P63/m) -1.227, +1048
Si3N4 (P31c) -1.224, +1051
SiS2 (P21/c) -0.787, +1097
SiS2 (P21/c) -0.786, +1098
SiS2 (Ibam) -0.784, +1100
SiS2 (P21/c) -0.782, +1102
Si3N4 (I-43d) -1.137, +1138
SiSeS (C2/m) -0.646, +1181
Si2Se3S (Cm) -0.579, +1220
SiSe2 (P21/c) -0.527, +1242
SiGe15 (Pmm2) 0.003, +1253
SiSe2 (Ibam) -0.516, +1254
SiSe2 (I4/mcm) -0.502, +1268
SiN2F12 (P1) -1.353, +1337
SiGe9 (R3m) 0.005, +1418
SiN2F14 (I4/m) -1.239, +1479
NF3 (Pnma) -0.364, +1827
SiC (F-43m) -0.363, +2292
SiC (R3m) -0.362, +2292
SiC (P63mc) -0.362, +2292
SiC (R3m) -0.361, +2293
F2 (C2/c) 0.000, +2921
F2 (Cmce) 0.001, +2922
F2 (C2/m) 0.002, +2923
SiGe (P21) 0.010, +3154
SiGe (F-43m) 0.018, +3162
SiGe (P63mc) 0.033, +3177
Si25Ge7 (P1) 0.006, +4368
Si13Ge3 (P1) 0.005, +4502
Si5Ge (P3m1) 0.008, +4594
Si7Ge (P-43m) 0.004, +4771
Si (Fd-3m) 0.000, +5308
Si (P63/mmc) 0.014, +5322
Si (P63/mmc) 0.103, +5412

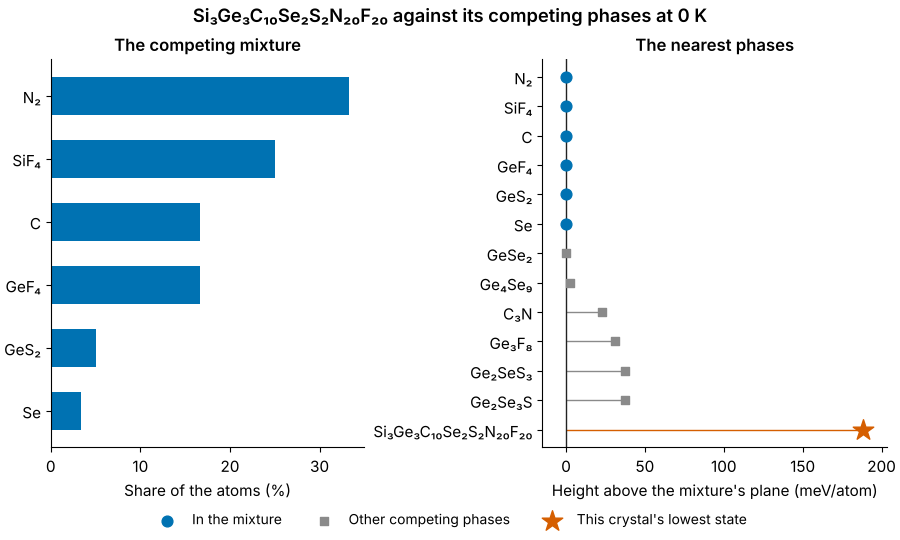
At 0 K the lowest state of Si3Ge3C10Se2S2N20F20 lies 188.5 meV/atom above the lowest mixture of the competing phases that were tried, which by shares of the atoms is 33% N2, 25% SiF4, 17% C, 17% GeF4, 5.0% GeS2 and 3.3% Se. On the right, the lowest form of each nearby phase is set against a plane through the mixture's energies. With fewer phases than elements that plane isn't unique, so the other phases' heights depend on its choice.

## The polymorphs against temperature

A polymorph is one ordered structure, or one framework with all its orderings, and states of nearly the same structure count as one. Its free energy is its static energy, with the free energy of its own orderings if it has any, plus harmonic vibrations, which for a framework are interpolated between those of up to three orderings. The symmetry copies of a framework's lowest ordering don't count as entropy in it, though some may remain where its symmetry wasn't found. Polymorphs don't mix: at each temperature the crystal takes the one of lowest free energy. The harmonic estimate flatters floppy frameworks, above all when hot, and knows nothing of melting. Orderings are worked out for only a few frameworks at most, so any other polymorph has no entropy of mixing, and its free energy is an upper bound.

The polymorphs in order of free energy at 300 K, with the space group (at a tolerance of its own, so it can differ from the other tables') and the volume in Å³/atom of the lowest state, and the energy in meV per atom above the products: static, and then the free energy at 100, 300, 600 and 900 K:
S34, P1, 18.41: +194.5; +197.0, +243.3, +322.1, +396.2 (soft modes, so its free energy is rough)
S22, P1, 18.31: +193.4; +196.2, +243.4, +323.2, +398.6 (soft modes, so its free energy is rough)
S30, P1, 18.29: +194.1; +196.8, +243.7, +323.1, +398.0 (its lowest state is S29; soft modes, so its free energy is rough)
S2, P1, 17.85: +189.1; +193.9, +243.7, +328.0, +407.8
S31, P1, 18.32: +194.2; +196.9, +243.9, +323.4, +398.5 (soft modes, so its free energy is rough)
S13, P1, 18.28: +191.3; +195.5, +244.1, +326.3, +404.1 (its lowest state is S11)
S7, P1, 18.05: +190.0; +194.9, +244.5, +328.4, +407.8 (its lowest state is S6)
S4, P1, 17.95: +189.5; +194.6, +244.7, +329.5, +409.8
S10, P1, 18.23: +191.2; +195.7, +244.8, +327.9, +406.7 (its lowest state is S9)
S15, P1, 18.22: +191.4; +195.9, +245.1, +328.4, +407.3
S32, P1, 18.17: +194.3; +197.6, +245.3, +326.2, +402.6 (soft modes, so its free energy is rough)
S23, P1, 17.89: +193.5; +197.0, +245.4, +325.7, +401.3 (soft modes, so its free energy is rough)
S39, P1, 17.97: +194.8; +197.8, +245.4, +326.0, +402.1 (soft modes, so its free energy is rough)
S52, P1, 18.27: +195.6; +198.4, +245.4, +325.2, +400.4 (soft modes, so its free energy is rough)
F1, P1, 17.64: +188.5; +194.3, +245.8, +332.4, +414.3 (orderings of one framework)
S19, P1, 17.88: +192.5; +197.3, +247.2, +331.6, +411.4
S99, P1, 18.30: +198.1; +200.9, +248.0, +327.6, +402.6 (its lowest state is S96; soft modes, so its free energy is rough)
S106, P1, 18.06: +198.8; +201.3, +248.2, +327.4, +402.1 (soft modes, so its free energy is rough)
S148, P1, 18.57: +200.3; +202.4, +248.6, +326.9, +400.5 (soft modes, so its free energy is rough)
S158, P1, 18.30: +200.4; +203.0, +249.5, +327.7, +401.4 (its lowest state is S149; soft modes, so its free energy is rough)
S448, P1, 18.24: +226.8; +231.6, +281.5, +365.5, +445.0 (vibrations borrowed from the most alike state)
S366, P1, 16.67: +222.3; +232.3, +288.3, +383.7, +475.0 (vibrations borrowed from the most alike state)

Would Si3Ge3C10Se2S2N20F20 split into other compounds? At each temperature in K, its lowest polymorph, that polymorph's free energy in meV per atom above the products', so that it splits where this is positive, and the reaction:
0 (static): S1, +188.5; Si3Ge3C10Se2S2N20F20 → 2 GeF4 + 3 SiF4 + GeS2 + 2 Se + 10 C + 20 N (as solid N2)
100: S2, +193.9; Si3Ge3C10Se2S2N20F20 → 3 SiF4 + 2 GeF4 + GeS2 + 2 Se + 10 C + 10 N2 (gas)
200: S2, +214.4; Si3Ge3C10Se2S2N20F20 → 2 GeF4 + GeS2 + 2 Se + 10 C + 3 SiF4 (gas) + 10 N2 (gas)
300: S34, +243.3; Si3Ge3C10Se2S2N20F20 → GeS2 + 2 Se + 10 C + 3 SiF4 (gas) + 2 GeF4 (gas) + 10 N2 (gas)
450: S34, +283.6; Si3Ge3C10Se2S2N20F20 → GeS2 + 2 Se + 10 C + 3 SiF4 (gas) + 2 GeF4 (gas) + 10 N2 (gas)
600: S34, +322.1; Si3Ge3C10Se2S2N20F20 → 2 Se + 10 C + GeS2 + 3 SiF4 (gas) + 2 GeF4 (gas) + 10 N2 (gas)
750: S34, +359.2; 4 Si3Ge3C10Se2S2N20F20 → 40 C + 4 GeS2 + 12 SiF4 (gas) + 8 GeF4 (gas) + 40 N2 (gas) + Se8 (gas)
900: S34, +396.2; 4 Si3Ge3C10Se2S2N20F20 → 40 C + 4 GeS2 + 12 SiF4 (gas) + 8 GeF4 (gas) + 40 N2 (gas) + Se8 (gas)

In this potential, at 100 K Si3Ge3C10Se2S2N20F20 is unstable, and would split into C, GeF4, GeS2, Se, SiF4 and N2 gas; at 200 K it is unstable, and would split into C, GeF4, GeS2, Se, N2 gas and SiF4 gas; at 300, 450 and 600 K it is unstable, and would split into C, GeS2, Se, GeF4 gas, N2 gas and SiF4 gas; at 750 and 900 K it is unstable, and would split into C, GeS2, GeF4 gas, N2 gas, Se8 gas and SiF4 gas. The products are the lowest mixture of the competing phases at each temperature, as ordered harmonic solids or ideal gases at 1 bar. There are no liquids, so a temperature at which a gas appears is rough. They form no solid solutions, which flatters a hot crystal. Nothing here says how fast it would split. N2 had over 1% of imaginary modes in a small supercell, which were counted as real, so the products' free energy is rough.

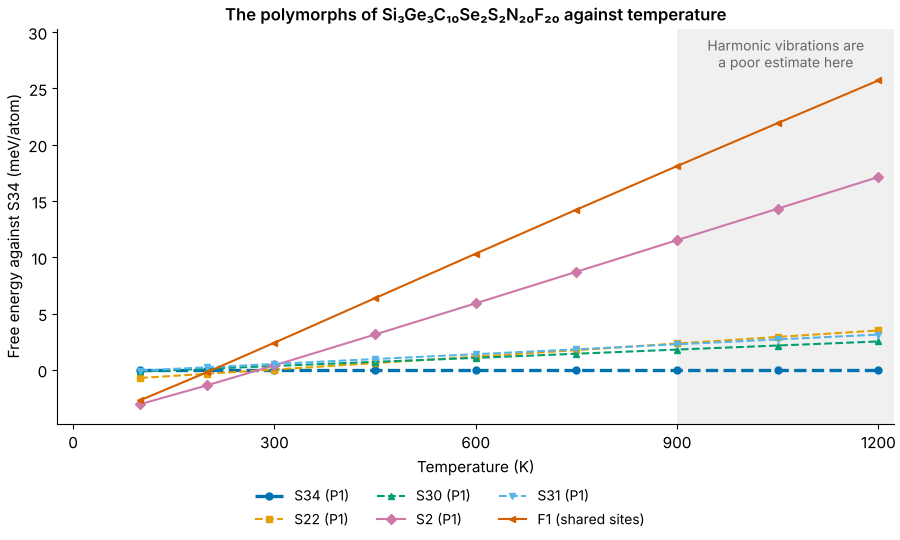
The free energies of the 6 polymorphs that come nearest to the lowest at some temperature up to 900 K, each with harmonic vibrations and any orderings of its own. The lowest is S2 from 100 to 200 K and S34 from 300 to 900 K. The next is S22 at 300 K, 0.0 meV/atom higher, and S30 at 900 K, 1.8 meV/atom higher. Dashed lines are rough: S34, S22, S30 and S31 owe much to soft modes, where the harmonic estimate is poor.

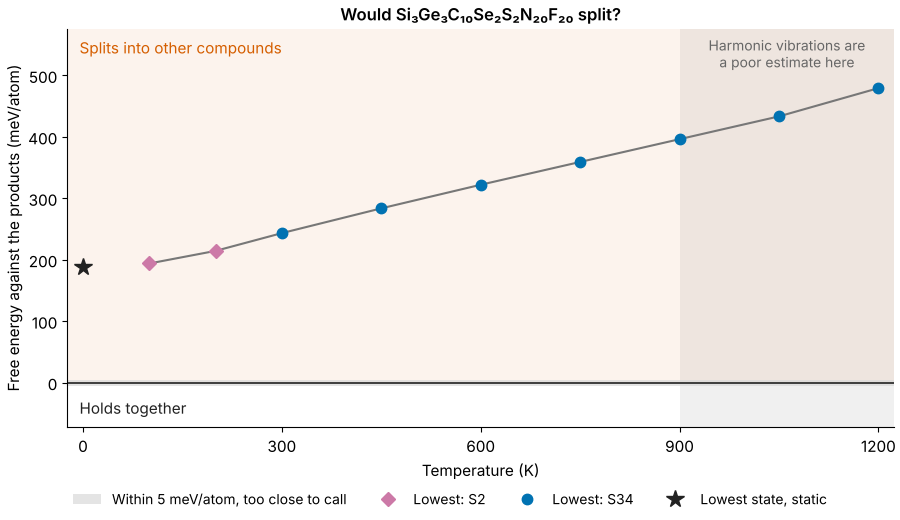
The free energy of the lowest polymorph against the lowest products at each temperature, in the learned potential with harmonic vibrations on both sides. It lies at +243.3 meV/atom at 300 K and +396.2 at 900 K. S34 owes much to soft modes, where the harmonic estimate is poor. The products are C, GeS2, Se, GeF4 gas, N2 gas and SiF4 gas at 300 K, and C, GeS2, GeF4 gas, N2 gas, Se8 gas and SiF4 gas at 900 K. By 1200 K they are C, GeF2 gas, GeF4 gas, N2 gas, S2 gas, Se2 gas and SiF4 gas. They form no solid solutions, and nothing is allowed to melt.
